# The gap against temperature: CrGaS3O12, polymorph F1

The nominal charges in CrGaS3O12 are Cr +3, Ga +3, S +6 and O -2.

## The gap against temperature of CrGaS3O12 in polymorph F1

Structure: F1-1 (R-3), 34 atoms, which stands for 51% of the polymorph's weight at 300 K; these results are for that ordering alone
Spins: collinear, with opposed sublattices (Cr↑, Cr↓), held fully ordered at every temperature; U − J: Cr 2.3 eV, from the calculation of the Hubbard U

Atoms move even at 0 K, and that moves the band edges. The shift is found here by freezing the motion. In a supercell every phonon is given its root mean square amplitude at a temperature, with a random sign, and DFT gives the levels of that one arrangement. Each pattern of signs is calculated forward and reversed, which cancels every term that is odd in the displacements, and several patterns show how much is left of the cross terms between modes. The same signs serve at every temperature. Freezing the atoms is sound between levels that lie far more than a phonon's energy apart, and is rough for closer ones.

The levels are from VASP with r²SCAN+rVV10+U at a cutoff of 500 eV. The density is summed at the one wave vector (¼, ¼, ¼) of the supercell, which can split degenerate levels a little, and the wave vectors of the band edges are added with no weight. The weighted point alone sets the Fermi level, so the occupations that VASP prints at the others mean nothing, and the edges are found by counting bands. Only differences from the same supercell at rest are used. A single edge's shift is measured from the cell's mean electrostatic potential, and only the gap's is free of that reference.

### The magnetic state

The crystal's own cell was first run in r²SCAN+rVV10+U with its moment free, at 600 eV and on a 4×4×3 mesh. VASP's last line, and its levels at the edges, were:

```
   1 F= -.29617765E+03 E0= -.29617765E+03  d E =-.194759E-16  mag=     0.0000
 spin component 1
 k-point    14 :       0.2500    0.2500    0.3333
  band No.  band energies     occupation
    116       1.7043      1.00000
    117       1.8400      1.00000
    118       6.2042      0.00000
    119       6.2616      0.00000
 spin component 2
 k-point     3 :       0.5000    0.0000    0.0000
  band No.  band energies     occupation
    116       1.7200      1.00000
    117       1.8382      1.00000
    118       6.1801      0.00000
    119       6.2768      0.00000
```

The moments within the atoms' spheres, in μB, are +2.44 on Cr and −2.44 on Cr, and the gap is 4.340 eV. Every supercell is held at this cell's net moment, 0 μB for each cell in it, and takes these edges' wave vectors. The supercells' energies can't be compared with this one, as their cutoff and wave vectors differ.

### The supercells and their phonons

A displaced supercell samples only the phonons whose waves fit it, so it should be wide in every direction. Among the multiples of the cell of its size, the roundest was taken. There is no smaller one to check it against.

| Supercell | Atoms | Rows, in the cell's vectors | Lengths (Å) | Volume (Å³) |
| --- | --- | --- | --- | --- |
| Main | 34 | 0 −1 0; −1 −1 0; 0 0 −1 | 8.05, 8.05, 8.67 | 411 |

The phonons come from PET-MAD, a potential learned from r²SCAN, which is the one meant here unless another is named, by displacements of 0.02 Å at DFT's lattice. Its atoms were first relaxed, and moved by at most 0.037 Å. The modes are then laid on DFT's own positions. All of that took 36 s of wall time on 16 virtual x86-64 CPUs (Intel(R) Xeon(R) Processor), loading included. The main supercell has 99 modes besides the translations, all real. Their frequencies in THz are:

```
2.43 2.45 3.28 3.29 3.65 3.82 3.83 3.85 4.50 4.62 4.83 4.83 4.83 4.85 5.34 5.35
5.60 5.85 5.87 6.00 6.06 6.08 6.27 6.81 6.82 6.93 7.31 7.63 7.64 7.67 7.80 7.81
8.18 8.19 8.21 9.33 9.42 9.45 9.46 9.87 10.17 10.18 10.21 10.28 10.29 12.49 12.50 13.17
13.18 13.26 13.36 13.47 13.49 13.82 14.13 14.16 14.49 16.97 16.99 17.08 17.11 17.59 17.63 18.01
18.03 18.12 18.19 18.21 18.21 19.20 19.36 19.38 19.92 19.95 20.13 29.42 29.46 29.72 29.75 30.06
30.56 30.57 30.59 30.86 30.89 31.69 32.02 32.04 32.38 32.38 32.59 33.16 33.82 33.86 33.96 33.97
34.69 37.17 37.34
```

A mode of angular frequency ω has the mean square amplitude σ² = (ħ/2ω) coth(ħω/2kT), in coordinates weighted by the square root of the mass. Summed over the modes, that gives each element's root mean square displacement along one axis, in pm:

| T (K) | O | S | Cr | Ga |
| --- | --- | --- | --- | --- |
| 0 | 5.7 | 3.5 | 3.4 | 3.4 |
| 75 | 6.0 | 3.6 | 3.5 | 3.5 |
| 150 | 6.9 | 4.1 | 3.9 | 4.2 |
| 300 | 8.9 | 5.1 | 4.9 | 5.5 |
| 600 | 12.1 | 6.9 | 6.6 | 7.5 |

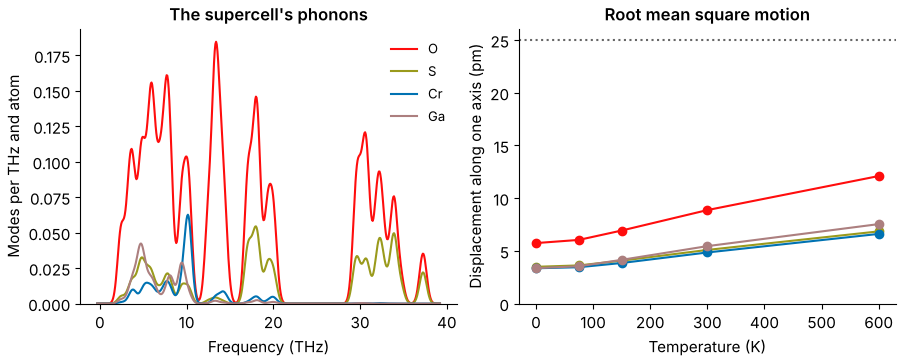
The phonons from which the supercell of 34 atoms is displaced, divided among the elements by their shares of each mode's kinetic energy (left), and each element's harmonic motion (right). Temperatures at which any element passes the dotted line aren't used.

Harmonic motion is taken as a guide only up to 25 pm, and the supercells are displaced as at 0, 300 and 600 K.

### The main supercell, of 34 atoms

At rest its 234 electrons fill 117 and 117 bands in the two spins. VASP's settings, its cycles and its levels round the gap were:

```
ENCUT = 500
EDIFF = 1.0199999999999999e-05
NBANDS = 148
ISMEAR = 0
SIGMA = 0.02
ISPIN = 2
NUPDOWN = 0
LDAU = True
LDAUL = -1 -1 2 -1
LDAUU = 0.0 0.0 2.3 0.0
METAGGA = R2SCAN
LUSE_VDW = True
BPARAM = 11.95
CPARAM = 0.0093
ISYM = -1
```

```
       N       E                     dE             d eps       ncg     rms          rms(c)
DAV:   1     0.408523071361E+04    0.40852E+04   -0.10906E+05  1928   0.178E+03
DAV:   2     0.298241300980E+03   -0.37870E+04   -0.36202E+04  2296   0.848E+02
DAV:   3    -0.356983952561E+03   -0.65523E+03   -0.63371E+03  3104   0.377E+02
DAV:   4    -0.406214400242E+03   -0.49230E+02   -0.48356E+02  3352   0.144E+02
DAV:   5    -0.408686420069E+03   -0.24720E+01   -0.23921E+01  2888   0.276E+01
DAV:   6    -0.409354744273E+03   -0.66832E+00   -0.65600E+00  3320   0.118E+01    0.501E+01
DAV:   7    -0.297904858348E+03    0.11145E+03   -0.20832E+02  3280   0.670E+01    0.293E+01
DAV:   8    -0.295618618008E+03    0.22862E+01   -0.19344E+01  3384   0.280E+01    0.198E+01
DAV:   9    -0.295019428267E+03    0.59919E+00   -0.11865E+01  3360   0.214E+01    0.109E+01
DAV:  10    -0.295735263014E+03   -0.71583E+00   -0.17810E+00  3304   0.104E+01    0.495E+00
DAV:  11    -0.295891717507E+03   -0.15645E+00   -0.23908E-01  3328   0.408E+00    0.161E+00
DAV:  12    -0.295909299552E+03   -0.17582E-01   -0.92545E-02  3304   0.446E+00    0.679E-01
DAV:  13    -0.295910525053E+03   -0.12255E-02   -0.10942E-02  3352   0.774E-01    0.565E-01
DAV:  14    -0.295911059644E+03   -0.53459E-03   -0.19179E-03  3400   0.558E-01    0.473E-01
DAV:  15    -0.295911290850E+03   -0.23121E-03   -0.15821E-03  3224   0.252E-01    0.161E-01
DAV:  16    -0.295911213272E+03    0.77578E-04   -0.32161E-04  3288   0.129E-01    0.102E-01
DAV:  17    -0.295911137752E+03    0.75520E-04   -0.80739E-05  2456   0.420E-02    0.856E-02
DAV:  18    -0.295911050131E+03    0.87621E-04   -0.40308E-05  2096   0.621E-02    0.242E-02
DAV:  19    -0.295911048151E+03    0.19804E-05   -0.12449E-05  1584   0.685E-02
   1 F= -.29591105E+03 E0= -.29591105E+03  d E =-.245641E-20  mag=    -0.0000
```

```
 spin component 1
 k-point     2 :      -0.2500   -0.5000   -0.3333
  band No.  band energies     occupation
    112       1.3561      1.00000
    113       1.3914      1.00000
    114       1.4376      1.00000
    115       1.6716      1.00000
    116       1.7062      1.00000
    117       1.8412      1.00000
    118       6.2040      0.00000
    119       6.2620      0.00000
    120       7.0971      0.00000
    121       7.1175      0.00000
    122       7.2226      0.00000
    123       7.4672      0.00000
 spin component 1
 k-point     3 :       0.0000   -0.5000    0.0000
  band No.  band energies     occupation
    112       1.3588      1.00000
    113       1.4015      1.00000
    114       1.4229      1.00000
    115       1.6388      1.00000
    116       1.7216      1.00000
    117       1.8396      1.00000
    118       6.1804      0.00000
    119       6.2770      0.00000
    120       7.0838      0.00000
    121       7.1301      0.00000
    122       7.2270      0.00000
    123       7.4167      0.00000
```

In the supercell's zone the valence edge lies at (−0.25, −0.5, −0.333) in spin 1 (the other spin's is within 10 meV), and the conduction edge at (0, −0.5, 0) in spin 1 (the other spin's is within 10 meV). The gap at rest is 6.1804 − 1.8412 = 4.3392 eV, the energy is −295.9110 eV, and the root mean square force 0.048 eV/Å.

Vibrations mix levels that are closer than a phonon's energy, which here reaches 154 meV. So each edge is followed as the mean of a group of levels, cut off at the widest spacing that starts within 100 meV of the edge and ends beyond 35 meV. That is one level for the valence edge, at 1.8412 eV, and the mean of 2 levels within 0.097 eV for the conduction edge, at 6.2287 eV. Their separation at rest is 4.3875 eV, and its change is taken as the gap's shift.

#### Main supercell at 0 K

Pattern 1, forward: 24 cycles, energy −294.1955 eV, root mean square force 1.386 eV/Å.

```
 spin component 1
 k-point     2 :      -0.2500   -0.5000   -0.3333
  band No.  band energies     occupation
    112       1.4604      1.00000
    113       1.5439      1.00000
    114       1.5978      1.00000
    115       1.6733      1.00000
    116       1.7579      1.00000
    117       1.8927      1.00000
    118       6.0446      0.00000
    119       6.1112      0.00000
    120       7.2616      0.00000
    121       7.3642      0.00000
    122       7.5253      0.00000
    123       7.6746      0.00000
 spin component 1
 k-point     3 :       0.0000   -0.5000    0.0000
  band No.  band energies     occupation
    112       1.5028      1.00000
    113       1.5401      1.00000
    114       1.6254      1.00000
    115       1.6393      1.00000
    116       1.7001      1.00000
    117       1.8965      1.00000
    118       6.0165      0.00000
    119       6.1271      0.00000
    120       7.2223      0.00000
    121       7.3807      0.00000
    122       7.5227      0.00000
    123       7.6423      0.00000
```

Pattern 1, reversed: 20 cycles, energy −294.1608 eV, root mean square force 1.520 eV/Å.

```
 spin component 1
 k-point     2 :      -0.2500   -0.5000   -0.3333
  band No.  band energies     occupation
    112       1.4963      1.00000
    113       1.6005      1.00000
    114       1.6319      1.00000
    115       1.8394      1.00000
    116       1.9012      1.00000
    117       2.0475      1.00000
    118       6.2725      0.00000
    119       6.4862      0.00000
    120       6.8648      0.00000
    121       6.9520      0.00000
    122       6.9946      0.00000
    123       7.1812      0.00000
 spin component 1
 k-point     3 :       0.0000   -0.5000    0.0000
  band No.  band energies     occupation
    112       1.4881      1.00000
    113       1.5507      1.00000
    114       1.6075      1.00000
    115       1.8371      1.00000
    116       1.9223      1.00000
    117       2.0545      1.00000
    118       6.2643      0.00000
    119       6.4822      0.00000
    120       6.8823      0.00000
    121       6.9380      0.00000
    122       7.0103      0.00000
    123       7.1267      0.00000
```

Pattern 2, forward: 20 cycles, energy −294.2145 eV, root mean square force 1.444 eV/Å.

```
 spin component 1
 k-point     2 :      -0.2500   -0.5000   -0.3333
  band No.  band energies     occupation
    112       1.4761      1.00000
    113       1.5359      1.00000
    114       1.6354      1.00000
    115       1.7979      1.00000
    116       1.9119      1.00000
    117       1.9363      1.00000
    118       5.9085      0.00000
    119       6.1707      0.00000
    120       7.2172      0.00000
    121       7.2607      0.00000
    122       7.3868      0.00000
    123       7.5212      0.00000
 spin component 1
 k-point     3 :       0.0000   -0.5000    0.0000
  band No.  band energies     occupation
    112       1.4624      1.00000
    113       1.5691      1.00000
    114       1.5777      1.00000
    115       1.7999      1.00000
    116       1.8994      1.00000
    117       1.9516      1.00000
    118       5.9425      0.00000
    119       6.1200      0.00000
    120       7.2150      0.00000
    121       7.2797      0.00000
    122       7.3749      0.00000
    123       7.4214      0.00000
```

Pattern 2, reversed: 20 cycles, energy −294.0936 eV, root mean square force 1.487 eV/Å.

```
 spin component 1
 k-point     2 :      -0.2500   -0.5000   -0.3333
  band No.  band energies     occupation
    112       1.4817      1.00000
    113       1.5530      1.00000
    114       1.6581      1.00000
    115       1.7599      1.00000
    116       1.8673      1.00000
    117       1.9691      1.00000
    118       6.3282      0.00000
    119       6.4656      0.00000
    120       6.9519      0.00000
    121       6.9804      0.00000
    122       7.1031      0.00000
    123       7.2892      0.00000
 spin component 1
 k-point     3 :       0.0000   -0.5000    0.0000
  band No.  band energies     occupation
    112       1.5041      1.00000
    113       1.5526      1.00000
    114       1.6226      1.00000
    115       1.7354      1.00000
    116       1.8501      1.00000
    117       1.9731      1.00000
    118       6.2627      0.00000
    119       6.5334      0.00000
    120       6.9363      0.00000
    121       6.9903      0.00000
    122       7.1065      0.00000
    123       7.3382      0.00000
```

Pattern 3, forward: 23 cycles, energy −294.1496 eV, root mean square force 1.431 eV/Å.

```
 spin component 1
 k-point     2 :      -0.2500   -0.5000   -0.3333
  band No.  band energies     occupation
    112       1.4374      1.00000
    113       1.5257      1.00000
    114       1.6241      1.00000
    115       1.6638      1.00000
    116       1.7758      1.00000
    117       1.8307      1.00000
    118       5.7236      0.00000
    119       6.0186      0.00000
    120       6.9312      0.00000
    121       6.9876      0.00000
    122       7.1322      0.00000
    123       7.3300      0.00000
 spin component 1
 k-point     3 :       0.0000   -0.5000    0.0000
  band No.  band energies     occupation
    112       1.4537      1.00000
    113       1.5466      1.00000
    114       1.5702      1.00000
    115       1.6590      1.00000
    116       1.7689      1.00000
    117       1.8415      1.00000
    118       5.7343      0.00000
    119       5.9896      0.00000
    120       6.9361      0.00000
    121       6.9928      0.00000
    122       7.1329      0.00000
    123       7.3009      0.00000
```

Pattern 3, reversed: 20 cycles, energy −294.1070 eV, root mean square force 1.496 eV/Å.

```
 spin component 1
 k-point     2 :      -0.2500   -0.5000   -0.3333
  band No.  band energies     occupation
    112       1.5126      1.00000
    113       1.6231      1.00000
    114       1.6820      1.00000
    115       1.9193      1.00000
    116       1.9897      1.00000
    117       2.1479      1.00000
    118       6.5432      0.00000
    119       6.6568      0.00000
    120       7.2357      0.00000
    121       7.2995      0.00000
    122       7.3917      0.00000
    123       7.4726      0.00000
 spin component 1
 k-point     3 :       0.0000   -0.5000    0.0000
  band No.  band energies     occupation
    112       1.5168      1.00000
    113       1.5416      1.00000
    114       1.6752      1.00000
    115       1.9288      1.00000
    116       1.9974      1.00000
    117       2.1359      1.00000
    118       6.4637      0.00000
    119       6.7338      0.00000
    120       7.2087      0.00000
    121       7.2865      0.00000
    122       7.4046      0.00000
    123       7.4710      0.00000
```

| Pattern | Separation, forward (eV) | Reversed (eV) | Their mean (eV) | Less that at rest (meV) | Valence edge's shift (meV) | Conduction edge's shift (meV) |
| --- | --- | --- | --- | --- | --- | --- |
| 1 | 4.1791 | 4.3258 | 4.2524 | −135.1 | +128.9 | −6.2 |
| 2 | 4.0949 | 4.4289 | 4.2619 | −125.6 | +111.5 | −14.1 |
| 3 | 4.0312 | 4.4508 | 4.2410 | −146.5 | +148.1 | +1.6 |

The mean shift of the gap is −135.7 meV, with a standard error of 6.0 meV over the 3 patterns.

#### Main supercell at 300 K

Pattern 1, forward: 20 cycles, energy −293.7413 eV, root mean square force 1.427 eV/Å.

```
 spin component 1
 k-point     2 :      -0.2500   -0.5000   -0.3333
  band No.  band energies     occupation
    112       1.4811      1.00000
    113       1.5678      1.00000
    114       1.6178      1.00000
    115       1.7126      1.00000
    116       1.7893      1.00000
    117       1.9182      1.00000
    118       6.0073      0.00000
    119       6.0317      0.00000
    120       7.2459      0.00000
    121       7.3698      0.00000
    122       7.5629      0.00000
    123       7.6696      0.00000
 spin component 1
 k-point     3 :       0.0000   -0.5000    0.0000
  band No.  band energies     occupation
    112       1.5286      1.00000
    113       1.5913      1.00000
    114       1.6429      1.00000
    115       1.6642      1.00000
    116       1.7127      1.00000
    117       1.9255      1.00000
    118       5.9521      0.00000
    119       6.0711      0.00000
    120       7.2102      0.00000
    121       7.3802      0.00000
    122       7.5529      0.00000
    123       7.6318      0.00000
```

Pattern 1, reversed: 20 cycles, energy −293.7126 eV, root mean square force 1.531 eV/Å.

```
 spin component 1
 k-point     2 :      -0.2500   -0.5000   -0.3333
  band No.  band energies     occupation
    112       1.5208      1.00000
    113       1.6235      1.00000
    114       1.6755      1.00000
    115       1.8134      1.00000
    116       1.9423      1.00000
    117       2.0823      1.00000
    118       6.2463      0.00000
    119       6.4808      0.00000
    120       6.8330      0.00000
    121       6.9608      0.00000
    122       6.9864      0.00000
    123       7.1178      0.00000
 spin component 1
 k-point     3 :       0.0000   -0.5000    0.0000
  band No.  band energies     occupation
    112       1.5336      1.00000
    113       1.5873      1.00000
    114       1.6599      1.00000
    115       1.8114      1.00000
    116       1.9689      1.00000
    117       2.0887      1.00000
    118       6.2432      0.00000
    119       6.4670      0.00000
    120       6.8500      0.00000
    121       6.9453      0.00000
    122       7.0099      0.00000
    123       7.0729      0.00000
```

Pattern 2, forward: 21 cycles, energy −293.7835 eV, root mean square force 1.410 eV/Å.

```
 spin component 1
 k-point     2 :      -0.2500   -0.5000   -0.3333
  band No.  band energies     occupation
    112       1.4902      1.00000
    113       1.5739      1.00000
    114       1.6868      1.00000
    115       1.8746      1.00000
    116       1.9688      1.00000
    117       2.0170      1.00000
    118       5.9322      0.00000
    119       6.2312      0.00000
    120       7.1508      0.00000
    121       7.2005      0.00000
    122       7.3233      0.00000
    123       7.4178      0.00000
 spin component 1
 k-point     3 :       0.0000   -0.5000    0.0000
  band No.  band energies     occupation
    112       1.4838      1.00000
    113       1.5953      1.00000
    114       1.6381      1.00000
    115       1.8644      1.00000
    116       1.9653      1.00000
    117       2.0319      1.00000
    118       5.9688      0.00000
    119       6.1718      0.00000
    120       7.1404      0.00000
    121       7.2226      0.00000
    122       7.3020      0.00000
    123       7.3425      0.00000
```

Pattern 2, reversed: 19 cycles, energy −293.6235 eV, root mean square force 1.548 eV/Å.

```
 spin component 1
 k-point     2 :      -0.2500   -0.5000   -0.3333
  band No.  band energies     occupation
    112       1.4914      1.00000
    113       1.6065      1.00000
    114       1.6933      1.00000
    115       1.7614      1.00000
    116       1.8947      1.00000
    117       1.9416      1.00000
    118       6.2114      0.00000
    119       6.3863      0.00000
    120       6.9893      0.00000
    121       7.0238      0.00000
    122       7.1395      0.00000
    123       7.3281      0.00000
 spin component 1
 k-point     3 :       0.0000   -0.5000    0.0000
  band No.  band energies     occupation
    112       1.5457      1.00000
    113       1.5704      1.00000
    114       1.6608      1.00000
    115       1.7156      1.00000
    116       1.8794      1.00000
    117       1.9472      1.00000
    118       6.1542      0.00000
    119       6.4520      0.00000
    120       6.9705      0.00000
    121       7.0345      0.00000
    122       7.1502      0.00000
    123       7.3800      0.00000
```

Pattern 3, forward: 21 cycles, energy −293.6748 eV, root mean square force 1.470 eV/Å.

```
 spin component 1
 k-point     2 :      -0.2500   -0.5000   -0.3333
  band No.  band energies     occupation
    112       1.4804      1.00000
    113       1.5564      1.00000
    114       1.6586      1.00000
    115       1.6823      1.00000
    116       1.8167      1.00000
    117       1.8965      1.00000
    118       5.6214      0.00000
    119       6.0030      0.00000
    120       6.9416      0.00000
    121       6.9968      0.00000
    122       7.1765      0.00000
    123       7.2947      0.00000
 spin component 1
 k-point     3 :       0.0000   -0.5000    0.0000
  band No.  band energies     occupation
    112       1.4785      1.00000
    113       1.5700      1.00000
    114       1.6220      1.00000
    115       1.6932      1.00000
    116       1.8293      1.00000
    117       1.8756      1.00000
    118       5.6339      0.00000
    119       5.9656      0.00000
    120       6.9463      0.00000
    121       7.0054      0.00000
    122       7.1777      0.00000
    123       7.2829      0.00000
```

Pattern 3, reversed: 20 cycles, energy −293.6215 eV, root mean square force 1.536 eV/Å.

```
 spin component 1
 k-point     2 :      -0.2500   -0.5000   -0.3333
  band No.  band energies     occupation
    112       1.5611      1.00000
    113       1.6487      1.00000
    114       1.7139      1.00000
    115       1.9571      1.00000
    116       2.0311      1.00000
    117       2.1791      1.00000
    118       6.5606      0.00000
    119       6.7116      0.00000
    120       7.1993      0.00000
    121       7.2943      0.00000
    122       7.3494      0.00000
    123       7.4517      0.00000
 spin component 1
 k-point     3 :       0.0000   -0.5000    0.0000
  band No.  band energies     occupation
    112       1.5518      1.00000
    113       1.5700      1.00000
    114       1.7184      1.00000
    115       1.9767      1.00000
    116       2.0255      1.00000
    117       2.1650      1.00000
    118       6.4753      0.00000
    119       6.7945      0.00000
    120       7.1702      0.00000
    121       7.2662      0.00000
    122       7.3561      0.00000
    123       7.4670      0.00000
```

| Pattern | Separation, forward (eV) | Reversed (eV) | Their mean (eV) | Less that at rest (meV) | Valence edge's shift (meV) | Conduction edge's shift (meV) |
| --- | --- | --- | --- | --- | --- | --- |
| 1 | 4.0934 | 4.2728 | 4.1831 | −204.4 | +159.0 | −45.4 |
| 2 | 4.0533 | 4.3615 | 4.2074 | −180.1 | +138.1 | −42.0 |
| 3 | 3.9032 | 4.4558 | 4.1795 | −208.0 | +196.6 | −11.4 |

The mean shift of the gap is −197.5 meV, with a standard error of 8.8 meV over the 3 patterns.

#### Main supercell at 600 K

Pattern 1, forward: 22 cycles, energy −292.6728 eV, root mean square force 1.597 eV/Å.

```
 spin component 1
 k-point     2 :      -0.2500   -0.5000   -0.3333
  band No.  band energies     occupation
    112       1.5690      1.00000
    113       1.6124      1.00000
    114       1.6770      1.00000
    115       1.7802      1.00000
    116       1.8680      1.00000
    117       1.9922      1.00000
    118       5.9435      0.00000
    119       5.9720      0.00000
    120       7.2349      0.00000
    121       7.3910      0.00000
    122       7.6222      0.00000
    123       7.6540      0.00000
 spin component 1
 k-point     3 :       0.0000   -0.5000    0.0000
  band No.  band energies     occupation
    112       1.5993      1.00000
    113       1.6453      1.00000
    114       1.6880      1.00000
    115       1.7384      1.00000
    116       1.7771      1.00000
    117       2.0065      1.00000
    118       5.8794      0.00000
    119       6.0148      0.00000
    120       7.1982      0.00000
    121       7.3966      0.00000
    122       7.5945      0.00000
    123       7.6273      0.00000
```

Pattern 1, reversed: 22 cycles, energy −292.6193 eV, root mean square force 1.688 eV/Å.

```
 spin component 1
 k-point     2 :      -0.2500   -0.5000   -0.3333
  band No.  band energies     occupation
    112       1.5885      1.00000
    113       1.6880      1.00000
    114       1.7507      1.00000
    115       1.8146      1.00000
    116       2.0223      1.00000
    117       2.1798      1.00000
    118       6.1993      0.00000
    119       6.4631      0.00000
    120       6.7808      0.00000
    121       6.9438      0.00000
    122       6.9588      0.00000
    123       7.0140      0.00000
 spin component 1
 k-point     3 :       0.0000   -0.5000    0.0000
  band No.  band energies     occupation
    112       1.6189      1.00000
    113       1.6809      1.00000
    114       1.7263      1.00000
    115       1.8233      1.00000
    116       2.0476      1.00000
    117       2.1848      1.00000
    118       6.1979      0.00000
    119       6.4426      0.00000
    120       6.7965      0.00000
    121       6.9288      0.00000
    122       6.9714      0.00000
    123       6.9895      0.00000
```

Pattern 2, forward: 19 cycles, energy −292.7367 eV, root mean square force 1.497 eV/Å.

```
 spin component 1
 k-point     2 :      -0.2500   -0.5000   -0.3333
  band No.  band energies     occupation
    112       1.5518      1.00000
    113       1.6554      1.00000
    114       1.7599      1.00000
    115       1.9984      1.00000
    116       2.0777      1.00000
    117       2.1483      1.00000
    118       5.8981      0.00000
    119       6.2609      0.00000
    120       7.0809      0.00000
    121       7.1341      0.00000
    122       7.2488      0.00000
    123       7.3109      0.00000
 spin component 1
 k-point     3 :       0.0000   -0.5000    0.0000
  band No.  band energies     occupation
    112       1.5658      1.00000
    113       1.6542      1.00000
    114       1.7295      1.00000
    115       1.9686      1.00000
    116       2.0849      1.00000
    117       2.1570      1.00000
    118       5.9367      0.00000
    119       6.1913      0.00000
    120       7.0643      0.00000
    121       7.1546      0.00000
    122       7.2055      0.00000
    123       7.2870      0.00000
```

Pattern 2, reversed: 20 cycles, energy −292.5168 eV, root mean square force 1.766 eV/Å.

```
 spin component 1
 k-point     2 :      -0.2500   -0.5000   -0.3333
  band No.  band energies     occupation
    112       1.5483      1.00000
    113       1.6742      1.00000
    114       1.7545      1.00000
    115       1.8210      1.00000
    116       1.9548      1.00000
    117       2.0327      1.00000
    118       6.0995      0.00000
    119       6.3360      0.00000
    120       7.0135      0.00000
    121       7.0668      0.00000
    122       7.1750      0.00000
    123       7.3483      0.00000
 spin component 1
 k-point     3 :       0.0000   -0.5000    0.0000
  band No.  band energies     occupation
    112       1.5975      1.00000
    113       1.6488      1.00000
    114       1.6812      1.00000
    115       1.8059      1.00000
    116       1.9432      1.00000
    117       2.0306      1.00000
    118       6.0497      0.00000
    119       6.4034      0.00000
    120       6.9910      0.00000
    121       7.0806      0.00000
    122       7.1913      0.00000
    123       7.4068      0.00000
```

Pattern 3, forward: 21 cycles, energy −292.5340 eV, root mean square force 1.665 eV/Å.

```
 spin component 1
 k-point     2 :      -0.2500   -0.5000   -0.3333
  band No.  band energies     occupation
    112       1.5569      1.00000
    113       1.6187      1.00000
    114       1.7339      1.00000
    115       1.7524      1.00000
    116       1.9142      1.00000
    117       2.0262      1.00000
    118       5.4702      0.00000
    119       5.9762      0.00000
    120       6.9430      0.00000
    121       7.0041      0.00000
    122       7.2169      0.00000
    123       7.2501      0.00000
 spin component 1
 k-point     3 :       0.0000   -0.5000    0.0000
  band No.  band energies     occupation
    112       1.5226      1.00000
    113       1.6326      1.00000
    114       1.7160      1.00000
    115       1.7640      1.00000
    116       1.9450      1.00000
    117       1.9879      1.00000
    118       5.4817      0.00000
    119       5.9336      0.00000
    120       6.9508      0.00000
    121       7.0133      0.00000
    122       7.2165      0.00000
    123       7.2515      0.00000
```

Pattern 3, reversed: 19 cycles, energy −292.5248 eV, root mean square force 1.702 eV/Å.

```
 spin component 1
 k-point     2 :      -0.2500   -0.5000   -0.3333
  band No.  band energies     occupation
    112       1.6350      1.00000
    113       1.7093      1.00000
    114       1.7923      1.00000
    115       2.0352      1.00000
    116       2.1177      1.00000
    117       2.2657      1.00000
    118       6.5989      0.00000
    119       6.7757      0.00000
    120       7.1643      0.00000
    121       7.2739      0.00000
    122       7.3328      0.00000
    123       7.4649      0.00000
 spin component 1
 k-point     3 :       0.0000   -0.5000    0.0000
  band No.  band energies     occupation
    112       1.6275      1.00000
    113       1.6359      1.00000
    114       1.8027      1.00000
    115       2.0575      1.00000
    116       2.1137      1.00000
    117       2.2475      1.00000
    118       6.4963      0.00000
    119       6.8601      0.00000
    120       7.1400      0.00000
    121       7.2512      0.00000
    122       7.3403      0.00000
    123       7.4933      0.00000
```

| Pattern | Separation, forward (eV) | Reversed (eV) | Their mean (eV) | Less that at rest (meV) | Valence edge's shift (meV) | Conduction edge's shift (meV) |
| --- | --- | --- | --- | --- | --- | --- |
| 1 | 3.9549 | 4.1404 | 4.0477 | −339.8 | +244.8 | −95.0 |
| 2 | 3.9157 | 4.1938 | 4.0548 | −332.7 | +249.3 | −83.4 |
| 3 | 3.6815 | 4.4125 | 4.0470 | −340.5 | +304.8 | −35.8 |

The mean shift of the gap is −337.7 meV, with a standard error of 2.5 meV over the 3 patterns.

### Wider groups of levels

Displacements also make the edge's levels repel those a little further out. That narrows the gap in the real crystal too, but a supercell holds only a few of those levels, and one that happens to lie close can push far too hard. In a flat band the outermost level is also just that of the site which the displacements favour most. The mean of a wider group, cut off at the widest spacing between 0.15 and 0.35 eV from the edge, has none of these effects among its own levels, real or not, though it keeps those with deeper ones, and may take in other bands that move differently. Its difference from the edge's own shift is counted as an error. In the main supercell the wide groups have 3 and 2 of the valence and conduction levels, whose means lie 4.4890 eV apart at rest.

| Supercell | T (K) | Pattern | Separation, forward (eV) | Reversed (eV) | Their mean less that at rest (meV) |
| --- | --- | --- | --- | --- | --- |
| Main | 0 | 1 | 4.2972 | 4.4439 | −118.5 |
| Main | 0 | 2 | 4.1492 | 4.5326 | −148.1 |
| Main | 0 | 3 | 4.1052 | 4.5798 | −146.5 |
| Main | 300 | 1 | 4.2049 | 4.4091 | −182.0 |
| Main | 300 | 2 | 4.1168 | 4.4372 | −212.0 |
| Main | 300 | 3 | 4.0012 | 4.5791 | −198.8 |
| Main | 600 | 1 | 4.0670 | 4.3147 | −298.2 |
| Main | 600 | 2 | 3.9892 | 4.2904 | −349.2 |
| Main | 600 | 3 | 3.8101 | 4.5387 | −314.7 |

### The amplitudes against DFT's forces

The displaced supercells also test the amplitudes. DFT's forces F do the work W = −F·u against the displacements u, which for harmonic motion is twice the energy E above rest. So 2E − W/2 is the quadratic part of DFT's energy, which should equal the potential's harmonic energy, and W/2 − E is the quartic part.

| T (K) | Pattern | Potential's harmonic energy (eV) | E, mean of the pair (eV) | W, mean of the pair (eV) | Quadratic part (eV) | Quartic part (eV) |
| --- | --- | --- | --- | --- | --- | --- |
| 0 | 1 | 1.615 | 1.733 | 3.456 | 1.738 | −0.005 |
| 0 | 2 | 1.615 | 1.757 | 3.514 | 1.757 | 0.000 |
| 0 | 3 | 1.615 | 1.783 | 3.558 | 1.787 | −0.004 |
| 300 | 1 | 2.040 | 2.184 | 4.387 | 2.175 | 0.009 |
| 300 | 2 | 2.040 | 2.208 | 4.423 | 2.203 | 0.004 |
| 300 | 3 | 2.040 | 2.263 | 4.530 | 2.261 | 0.002 |
| 600 | 1 | 3.011 | 3.265 | 6.668 | 3.196 | 0.069 |
| 600 | 2 | 3.011 | 3.284 | 6.650 | 3.244 | 0.041 |
| 600 | 3 | 3.011 | 3.382 | 6.862 | 3.333 | 0.049 |

The mean work over twice the potential's mean harmonic energy is r = 1.087 at 0 K, r = 1.090 at 300 K and r = 1.117 at 600 K. A ratio above 1, from either part, means that DFT's own amplitudes would be smaller. Their squares, and with them the shift, go as 1/√r at 0 K and nearer to 1/r when warm.

### Polar waves longer than the supercell

A periodic supercell holds no wave longer than itself, and so misses the long-range field of those longitudinal optical phonons, which binds a free electron and a free hole. That part is added by Fröhlich's model, to lowest order, over a sphere of wave vectors with the volume of the supercell's zone. Its radius is q = (6π²/411)^(1/3) = 0.5244 Å⁻¹. A phonon of energy ħω and strength s moves an edge of mass m into the gap by s (e²k/π) [(n + 1) arctan(q/k) + (n/2) ln|(q − k)/(q + k)|], where k = √(2mω/ħ), n is its Bose occupation and e² = 14.400 eV Å. The second term, for absorption, works against the first, so this part need not grow on warming. Its singularity at q = k is rounded off over a tenth of k.

The phonons and strengths are the poles of the inverse of the direction-averaged permittivity, from this structure's Born charges, modes at Γ and electronic permittivity, ε∞ = 2.758. Those three are taken from the calculation of the permittivity and Born charges, by perturbation theory and finite displacements. The strengths add up to 0.2026, which is 1/ε∞ less the inverse of the static permittivity. The bands' curvatures are second differences of VASP's r²SCAN levels in the relaxed structure, at each edge and 0.05 Å⁻¹ to either side of it:

| Inverse mass (1/mₑ) | Along x | Along y | Along z |
| --- | --- | --- | --- |
| Holes | 0.178 | 0.126 | 0.052 |
| Electrons | 0.084 | 0.105 | 0.063 |

The masses are the inverses of these, and are capped at 50 electron masses. An inverse mass under 0.1 means that the level moves by under 1 meV over that step, or the wrong way, so it shows little more than that the band is flat there. The formula is averaged over 400 directions d, along each of which the inverse mass is the sum of d²/m over x, y and z. Those masses are from a run without a U that started from parallel spins, and the permittivity has its own calculation's spin order and U, so they need not be of the supercell's electronic state.

| Phonon (meV) | Strength s | Hole at 0 K (meV) | Electron at 0 K (meV) | Hole at 300 K (meV) | Electron at 300 K (meV) | Hole at 600 K (meV) | Electron at 600 K (meV) |
| --- | --- | --- | --- | --- | --- | --- | --- |
| 13.39 | 0.0015 | 1.5 | 1.7 | 3.1 | 3.3 | 5.1 | 5.4 |
| 14.92 | 0.0004 | 0.4 | 0.4 | 0.7 | 0.7 | 1.1 | 1.2 |
| 19.68 | 0.0007 | 0.9 | 0.9 | 1.3 | 1.4 | 2.0 | 2.0 |
| 20.14 | 0.0023 | 2.6 | 2.9 | 4.0 | 4.2 | 6.0 | 6.2 |
| 23.79 | 0.0067 | 8.3 | 9.2 | 11.3 | 12.0 | 16.2 | 16.4 |
| 25.82 | 0.0102 | 12.9 | 14.3 | 16.9 | 17.8 | 23.5 | 23.7 |
| 28.46 | 0.0011 | 1.4 | 1.5 | 1.7 | 1.8 | 2.3 | 2.3 |
| 30.94 | 0.0024 | 3.2 | 3.5 | 3.8 | 4.0 | 4.9 | 4.9 |
| 33.00 | 0.0011 | 1.5 | 1.6 | 1.7 | 1.8 | 2.1 | 2.1 |
| 35.55 | 0.0049 | 6.9 | 7.6 | 7.8 | 8.2 | 9.6 | 9.4 |
| 36.64 | 0.0015 | 2.1 | 2.3 | 2.4 | 2.5 | 2.9 | 2.8 |
| 39.46 | 0.0009 | 1.3 | 1.5 | 1.5 | 1.5 | 1.7 | 1.7 |
| 43.33 | 0.0015 | 2.3 | 2.5 | 2.4 | 2.5 | 2.7 | 2.6 |
| 50.39 | 0.0554 | 86.0 | 93.2 | 88.2 | 92.0 | 93.8 | 88.8 |
| 54.34 | 0.0039 | 6.2 | 6.7 | 6.3 | 6.6 | 6.5 | 6.1 |
| 56.94 | 0.0004 | 0.6 | 0.7 | 0.6 | 0.6 | 0.6 | 0.6 |
| 59.49 | 0.0045 | 7.3 | 7.9 | 7.3 | 7.6 | 7.3 | 6.8 |
| 62.93 | 0.0061 | 10.0 | 10.8 | 10.0 | 10.4 | 9.8 | 9.0 |
| 73.21 | 0.0021 | 3.6 | 3.9 | 3.6 | 3.7 | 3.4 | 3.1 |
| 75.24 | 0.0007 | 1.1 | 1.2 | 1.1 | 1.2 | 1.0 | 1.0 |
| 77.69 | 0.0038 | 6.5 | 6.9 | 6.4 | 6.7 | 6.0 | 5.5 |
| 82.56 | 0.0022 | 3.8 | 4.1 | 3.8 | 3.9 | 3.5 | 3.3 |
| 85.12 | 0.0036 | 6.3 | 6.7 | 6.2 | 6.5 | 5.8 | 5.4 |
| 131.96 | 0.0005 | 0.9 | 1.0 | 0.9 | 1.0 | 0.9 | 0.9 |
| 136.18 | 0.0009 | 1.8 | 1.9 | 1.8 | 1.8 | 1.7 | 1.8 |
| 142.34 | 0.0014 | 2.7 | 2.8 | 2.7 | 2.8 | 2.5 | 2.7 |
| 153.48 | 0.0020 | 3.9 | 4.1 | 3.9 | 4.1 | 3.7 | 4.0 |
| 155.35 | 0.0406 | 80.0 | 83.8 | 79.8 | 83.7 | 77.1 | 81.8 |
| 160.16 | 0.0394 | 78.0 | 81.6 | 77.9 | 81.5 | 75.5 | 79.9 |
| Sum | 0.2026 | 344.1 | 367.1 | 359.0 | 376.0 | 379.5 | 381.6 |

Both edges move into the gap, so its shift is minus their sum. A band isn't parabolic over the whole sphere, so the sum is repeated with every mass halved and doubled, and the larger change is its error bar.

| T (K) | Shift of the gap (meV) | With the masses halved | Doubled | Error bar |
| --- | --- | --- | --- | --- |
| 0 | −711.1 | −605.2 | −800.9 | 105.9 |
| 300 | −735.0 | −647.8 | −773.2 | 87.2 |
| 600 | −761.0 | −727.2 | −687.1 | 73.9 |

Fröhlich's coupling constant, the sum of s e²k/2ħω averaged over directions, is 8.65 for holes and 10.01 for electrons with these masses. The carriers' calculation uses its own bands' thermally averaged masses and one effective phonon, so its constants differ.

### Thermal expansion

The supercells keep the static lattice. In the calculation of compression and biaxial strain, VASP's relaxations under pressure changed this polymorph's gap by dE/d ln V = −3.84 eV. The calculation of thermal expansion and heat capacity works to first order in the phonons' Grüneisen tensors, in the structure search's learned potential, which isn't PET-MAD. It gave the volume's expansion coefficient, in 10⁻⁶/K, as 5.6 at 100 K, 14.0 at 200 K, 18.2 at 300 K, 20.5 at 400 K and 22.8 at 600 K. That is joined by straight lines from zero at 0 K and integrated. This leaves out the expansion by zero-point motion, and takes the cell to swell in the shape in which it shrinks under pressure.

| T (K) | ΔV/V | Shift of the gap (meV) |
| --- | --- | --- |
| 300 | 0.00287 | −3.84 eV × 0.00287 = −11.0 |
| 600 | 0.00913 | −3.84 eV × 0.00913 = −35.1 |

### Error bars and the sum

The sampling error is the standard error over the patterns. The error from the choice of levels is the difference from the wide groups' mean shifts, of −137.7 meV at 0 K, −197.6 meV at 300 K and −320.7 meV at 600 K. The error from the amplitudes is the shift times |1/√r − 1| at 0 K, and times |1/r − 1| above.

| T (K) | Sampling (meV) | Choice of levels (meV) | Supercell's size, by the wider groups (meV) | Amplitudes (meV) | In quadrature (meV) | DFT's restoring work over the harmonic one |
| --- | --- | --- | --- | --- | --- | --- |
| 0 | 6.0 | 2.0 | not tested | 5.5 | 8.4 | 1.09 |
| 300 | 8.8 | 0.1 | not tested | 16.3 | 18.5 | 1.09 |
| 600 | 2.5 | 17.0 | not tested | 35.4 | 39.3 | 1.12 |

The parts add up as follows, and their bars in quadrature.

| T (K) | In the supercell (meV) | By longer polar waves (meV) | By expansion (meV) | In all (meV) |
| --- | --- | --- | --- | --- |
| 0 | −136 ± 8 | −711 ± 106 | 0 | −847 ± 106 |
| 300 | −197 ± 18 | −735 ± 87 | −11 | −943 ± 89 |
| 600 | −338 ± 39 | −761 ± 74 | −35 | −1134 ± 84 |

Between 300 and 600 K the slope is (−1134 − (−943))/300 = −0.637 meV/K. The patterns' own slopes in the supercell are −0.451, −0.509 and −0.442 meV/K, with a standard error of 0.021. The errors from the levels, the size and the amplitudes change between those temperatures by 0.056, 0.000 and 0.064 meV/K, and all four in quadrature give ±0.087 meV/K.

If one phonon of energy E did it all, the supercell's shift would be A coth(E/2kT). A least-squares fit to the three temperatures gives A = −136.1 meV and E = 44.1 meV, and misses by at most 1.0 meV. Fitted one at a time, the patterns give 44.0, 40.5 and 48.0 meV, a standard error of 2.2. Fitted in the same way, the wider groups of levels give 48.1. The supercell's mean phonon has 65.2 meV.

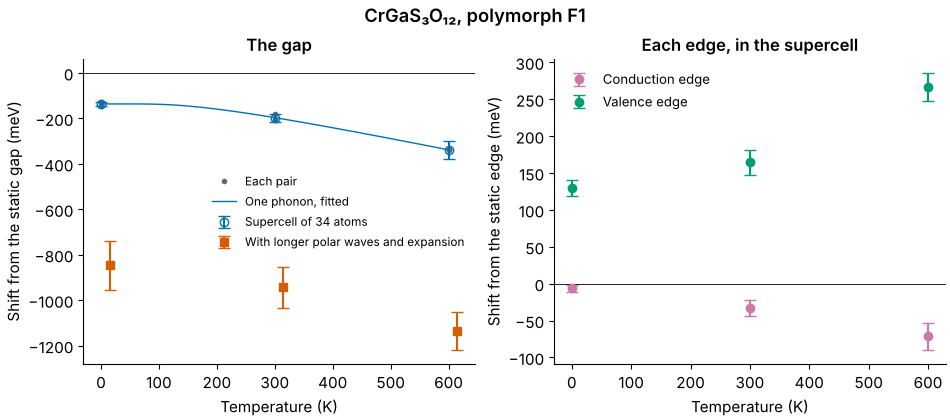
The gap's shift from its value with the atoms at rest, with its error bars (left), and each edge's shift in the main supercell, with its standard error (right). Points of one temperature are set a little apart.

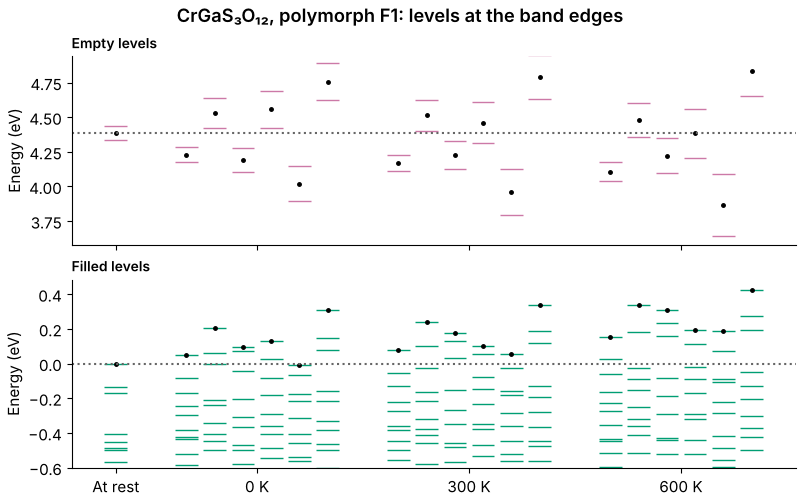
The levels at each band edge's wave vector in the main supercell, at rest and in each displaced arrangement that is used, measured from the highest filled level at rest. Black dots are the means that stand for the edges, and the dotted lines are those at rest.

### Limits

No bar covers the functional's error in the coupling, or the error of the expansion's part. Self-trapping, spin disorder and spin–orbit coupling are left out. Each edge is followed at one wave vector and in one spin, and another may pass it.

Fröhlich's coupling constant is 8.7 for holes and 10.0 for electrons, from the masses at the very edges and summed over all polar phonons (thermally averaged masses and one effective phonon, as used for mobility, give other values). The longer polar waves are taken only to lowest order, which no bar covers.

The longer polar waves' part is for a free electron and a free hole, and would be smaller for a bound pair. Its bar is from halving and doubling the masses. They come from a run without a U that started from parallel spins, so this state's own may lie outside that range.

The expansion by zero-point motion is left out.

### Wall time and hardware

Phonons by finite displacements in PET-MAD, supercells of 34 atoms: 36 s of wall time on 16 virtual x86-64 CPUs (Intel(R) Xeon(R) Processor), loading included
VASP, r²SCAN+rVV10+U with spin, self-consistent supercell of 34 atoms: a median of 4 min of wall time each (2 to 12 over 19 runs, to the nearest minute), on 16 virtual x86-64 CPUs of shared hosts
VASP, r²SCAN+rVV10+U with spin, the cell of 34 atoms on a 4×4×3 mesh: 13 min of wall time on 60 virtual x86-64 CPUs
